# Powder patterns and thermal motion: Zn3Ag2As2O9, polymorph S1

DFT here is VASP in r²SCAN+rVV10.

The nominal charges in Zn3Ag2As2O9 are Zn +2, Ag +1, As +5 and O -2.

The phonons here are calculated in the learned interatomic potential that was used for the structure search.

A powder pattern is how a laboratory would recognise the phase. The lines' places follow from the cell by Bragg's law, λ = 2d sin θ, and their strengths from the structure factor F = Σ f·exp(−2π² g·U·g)·exp(2πi g·r), summed over the atoms. Here g is the reciprocal vector of length 1/d, r an atom's place, U its tensor of mean square displacements, and f its scattering strength. For X-rays f starts at the atomic number and falls with sin θ/λ, and for neutrons it's a fixed length, which doesn't grow with the atomic number. Both come from standard tables for neutral, natural atoms. The wavelength is set to λ = 1.5406 Å (copper Kα₁) throughout.

Polymorph S1's values are those of ordering S1 (P1, 16 atoms) alone. It stands for 100% of the weight at 300 K, which is its own and that of any other orderings that weren't calculated and are assigned to it. It is periodic, so disorder among the sites isn't included.

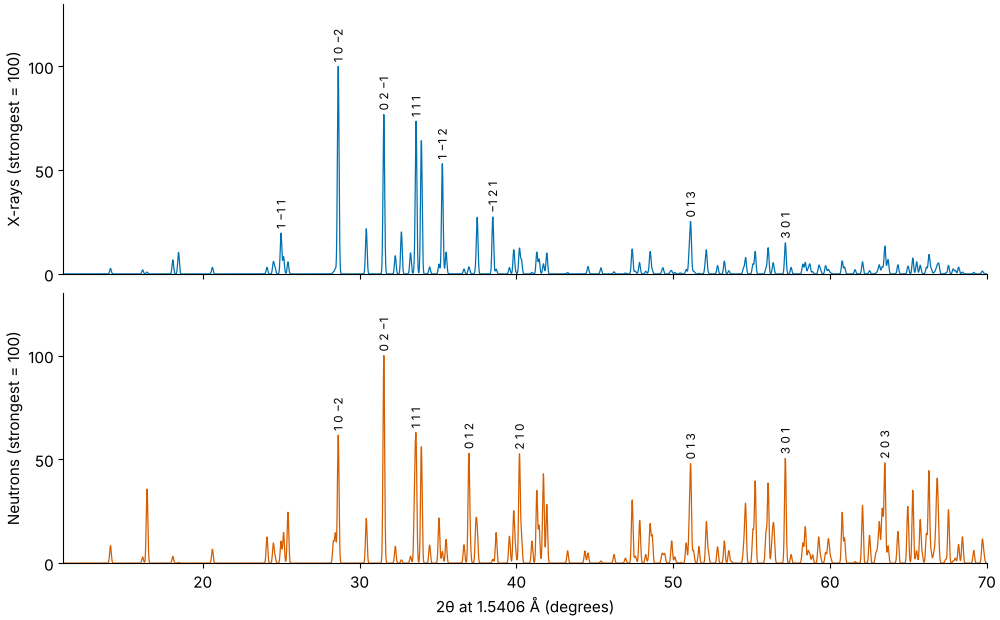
The calculated powder pattern of S1, for X-rays (top) and neutrons (bottom). Lines are given a full width of 0.12°, and some strong peaks are labelled, in the conventional cell of S1, by the reflection that adds the most at their top.

## Polymorph S1

DFT's static cell, in P1, has a = 5.644, b = 5.759 and c = 6.718 Å, with α = 104.7°, β = 103.5° and γ = 97.7°. The thermal strain comes from the learned potential's phonons in twelve strained cells. To first order it is the elastic compliance times Σ E·γ/V, where E is a mode's energy with its zero-point part, γ its Grüneisen tensor and V the volume. At 300 K that gives 0.27%, 0.39% and 0.43% along a, b and c. The cell then has a = 5.659, b = 5.782 and c = 6.746 Å, with α = 104.6°, β = 103.6° and γ = 97.6°, which is 1.1% larger in volume. The fractional coordinates are left as DFT's.

### Thermal motion

An atom of mass m has U = Σ E·e·e*/(m·ω²), averaged over the mesh's wave vectors and summed over the branches, where E is a mode's energy with its zero-point part and e the atom's part of its eigenvector. These come from the learned potential's harmonic phonons, on a mesh of 10×10×10. A finite mesh misses a little of the longest waves' motion. At 300 K the distinct sites have the following, in Å², with B = 8π²U for the mean.

| Element and Wyckoff letter | x | y | z | Least U | Middle | Greatest | Mean U | B |
| --- | --- | --- | --- | --- | --- | --- | --- | --- |
| O a | 0.5001 | 0.2130 | 0.7072 | 0.0059 | 0.0086 | 0.0158 | 0.0101 | 0.80 |
| O a | 0.8317 | 0.3137 | 0.1410 | 0.0065 | 0.0209 | 0.0220 | 0.0165 | 1.30 |
| O a | 0.1939 | 0.9592 | 0.2421 | 0.0064 | 0.0123 | 0.0169 | 0.0119 | 0.94 |
| O a | 0.0791 | 0.0005 | 0.8400 | 0.0058 | 0.0090 | 0.0123 | 0.0090 | 0.71 |
| O a | 0.1070 | 0.5429 | 0.8980 | 0.0068 | 0.0118 | 0.0144 | 0.0110 | 0.87 |
| O a | 0.9238 | 0.1777 | 0.5127 | 0.0063 | 0.0094 | 0.0099 | 0.0085 | 0.67 |
| O a | 0.7186 | 0.5878 | 0.4836 | 0.0069 | 0.0111 | 0.0225 | 0.0135 | 1.07 |
| O a | 0.7055 | 0.7609 | 0.9543 | 0.0073 | 0.0109 | 0.0162 | 0.0115 | 0.91 |
| O a | 0.2104 | 0.6143 | 0.4991 | 0.0064 | 0.0072 | 0.0149 | 0.0095 | 0.75 |
| Zn a | 0.4986 | 0.5292 | 0.6710 | 0.0065 | 0.0091 | 0.0155 | 0.0104 | 0.82 |
| Zn a | 0.8444 | 0.2287 | 0.8223 | 0.0063 | 0.0094 | 0.0114 | 0.0090 | 0.71 |
| Zn a | 0.1996 | 0.9775 | 0.5560 | 0.0068 | 0.0079 | 0.0105 | 0.0084 | 0.66 |
| As a | 0.0189 | 0.8099 | 0.9890 | 0.0052 | 0.0061 | 0.0075 | 0.0063 | 0.49 |
| As a | 0.9241 | 0.4176 | 0.4081 | 0.0049 | 0.0062 | 0.0082 | 0.0064 | 0.51 |
| Ag a | 0.5819 | 0.8561 | 0.2751 | 0.0119 | 0.0183 | 0.0268 | 0.0190 | 1.50 |
| Ag a | 0.4112 | 0.3471 | 0.0684 | 0.0087 | 0.0194 | 0.0280 | 0.0187 | 1.48 |

| T (K) | Mean U of O | Mean U of Zn | Mean U of As | Mean U of Ag |
| --- | --- | --- | --- | --- |
| 0 | 0.0036 | 0.0019 | 0.0013 | 0.0024 |
| 100 | 0.0052 | 0.0036 | 0.0025 | 0.0066 |
| 200 | 0.0081 | 0.0063 | 0.0044 | 0.0127 |
| 300 | 0.0113 | 0.0093 | 0.0063 | 0.0189 |
| 400 | 0.0146 | 0.0122 | 0.0084 | 0.0251 |
| 600 | 0.0214 | 0.0182 | 0.0124 | 0.0375 |
| 900 | 0.0318 | 0.0273 | 0.0186 | 0.0563 |

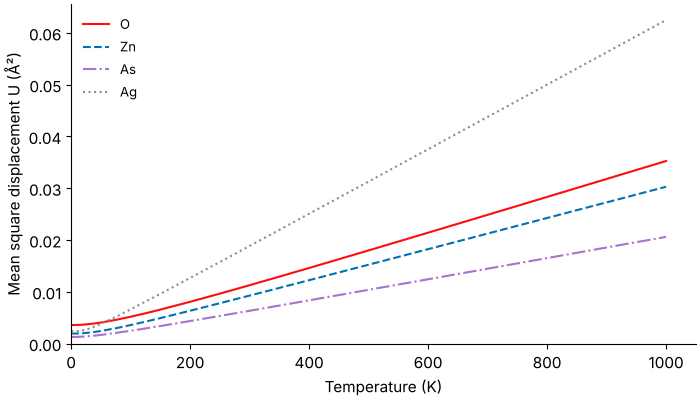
The harmonic mean square displacement along one direction in S1, averaged over directions and over each element's atoms. What remains at 0 K is zero-point motion.

### The strongest X-ray line, worked through

For 1 0 −2, d = 3.1143 Å, so 2θ = 28.64° and sin θ/λ = 0.1606 per Å. Each element's sum is over its atoms in the calculated cell of 16, and holds their phases and thermal factors.

| Element | f (electrons) | Sum, real part | Imaginary part |
| --- | --- | --- | --- |
| O | 6.29 | −0.189 | −0.818 |
| Zn | 25.72 | 1.675 | 2.248 |
| As | 27.84 | 1.721 | 0.868 |
| Ag | 40.53 | 0.794 | 1.139 |

Adding f times each sum gives |F| = 173.2 electrons. The line's strength is |F|² times the number of equivalent reflections, 2, times the Lorentz and polarisation factor (1 + cos²2θ)/(sin²θ·cos θ) = 29.9. Neutrons have the same form without the factor 1 + cos²2θ.

### Lines

From 2θ = 3.1° to 70°, 164 distinct reflections reach 1% of the strongest for X-rays or for neutrons. These are the 150 strongest. Reflections that overlap are listed apart.

| h k l | d (Å) | 2θ (°) | Equivalents | X-ray F (electrons) | X-ray strength (strongest = 100) | Neutron F (fm) | Neutron strength (strongest = 100) |
| --- | --- | --- | --- | --- | --- | --- | --- |
| 0 0 1 | 6.2681 | 14.12 | 2 | 13.6 | 2.7 | 5.9 | 8.5 |
| 0 1 0 | 5.4776 | 16.17 | 2 | 13.5 | 2.0 | 4.0 | 3.0 |
| 1 0 0 | 5.3844 | 16.45 | 2 | 9.2 | 0.9 | 14.2 | 35.7 |
| 0 1 −1 | 4.8986 | 18.09 | 2 | 27.9 | 6.8 | 4.7 | 3.2 |
| 1 0 −1 | 4.8030 | 18.46 | 2 | 35.3 | 10.4 | 1.6 | 0.4 |
| 1 −1 0 | 4.3048 | 20.62 | 2 | 21.7 | 3.1 | 7.7 | 6.7 |
| 1 1 −1 | 3.6904 | 24.10 | 2 | 25.7 | 3.2 | 12.2 | 12.6 |
| 0 1 1 | 3.6300 | 24.50 | 2 | 35.0 | 5.7 | 10.7 | 9.3 |
| 1 0 1 | 3.6145 | 24.61 | 2 | 25.2 | 2.9 | 5.9 | 2.9 |
| 1 −1 1 | 3.5600 | 24.99 | 2 | 66.5 | 19.6 | 11.6 | 10.5 |
| −1 1 1 | 3.5372 | 25.16 | 2 | 43.2 | 8.2 | 13.8 | 14.7 |
| 1 1 0 | 3.4990 | 25.44 | 2 | 36.8 | 5.8 | 18.0 | 24.5 |
| 0 1 −2 | 3.1478 | 28.33 | 2 | 16.5 | 0.9 | 12.7 | 10.0 |
| 0 0 2 | 3.1340 | 28.46 | 2 | 26.8 | 2.4 | 15.1 | 14.1 |
| 1 0 −2 | 3.1143 | 28.64 | 2 | 173.2 | 100.0 | 31.9 | 61.7 |
| 1 1 −2 | 2.9351 | 30.43 | 2 | 86.2 | 21.8 | 20.0 | 21.6 |
| 0 2 −1 | 2.8335 | 31.55 | 2 | 168.4 | 76.8 | 44.5 | 100.0 |
| 2 0 −1 | 2.7711 | 32.28 | 2 | 58.3 | 8.8 | 12.9 | 8.1 |
| 0 2 0 | 2.7388 | 32.67 | 2 | 89.8 | 20.2 | 5.8 | 1.6 |
| 2 0 0 | 2.6922 | 33.25 | 2 | 64.9 | 10.2 | 8.5 | 3.3 |
| 1 −2 0 | 2.6718 | 33.51 | 2 | 34.2 | 2.8 | 27.3 | 33.7 |
| 1 1 1 | 2.6647 | 33.61 | 2 | 175.8 | 73.0 | 34.8 | 54.5 |
| 2 −1 0 | 2.6391 | 33.94 | 2 | 166.7 | 64.2 | 35.6 | 56.1 |
| 1 −2 1 | 2.6001 | 34.47 | 2 | 38.8 | 3.4 | 14.2 | 8.7 |
| −2 1 1 | 2.5570 | 35.07 | 2 | 46.8 | 4.7 | 22.9 | 21.7 |
| 1 −1 2 | 2.5420 | 35.28 | 2 | 158.1 | 53.1 | 11.7 | 5.6 |
| −1 1 2 | 2.5254 | 35.52 | 2 | 70.8 | 10.5 | 16.8 | 11.4 |
| 0 2 −2 | 2.4493 | 36.66 | 2 | 34.9 | 2.4 | 15.2 | 8.9 |
| 0 1 2 | 2.4300 | 36.96 | 2 | 33.7 | 2.2 | 27.8 | 29.3 |
| 1 0 2 | 2.4289 | 36.98 | 2 | 24.4 | 1.1 | 24.3 | 22.3 |
| 1 2 −1 | 2.4242 | 37.05 | 2 | 16.3 | 0.5 | 14.1 | 7.4 |
| 2 0 −2 | 2.4015 | 37.42 | 2 | 35.1 | 2.3 | 21.6 | 17.2 |
| 2 1 −1 | 2.3962 | 37.50 | 2 | 120.0 | 26.8 | 19.6 | 14.1 |
| −1 2 1 | 2.3366 | 38.50 | 2 | 125.2 | 27.5 | 7.2 | 1.8 |
| 2 −1 1 | 2.3242 | 38.71 | 2 | 36.6 | 2.3 | 20.6 | 14.7 |
| 0 2 1 | 2.2764 | 39.56 | 2 | 43.5 | 3.1 | 19.7 | 13.0 |
| 1 2 0 | 2.2615 | 39.83 | 2 | 61.3 | 6.1 | 25.8 | 22.0 |
| 1 2 −2 | 2.2605 | 39.85 | 2 | 59.3 | 5.7 | 9.4 | 2.9 |
| 2 0 1 | 2.2552 | 39.94 | 2 | 21.1 | 0.7 | 14.1 | 6.5 |
| 2 1 0 | 2.2416 | 40.20 | 2 | 87.4 | 12.2 | 40.1 | 52.1 |
| 2 1 −2 | 2.2348 | 40.32 | 2 | 64.1 | 6.5 | 20.2 | 13.2 |
| 1 −2 2 | 2.1997 | 41.00 | 2 | 22.0 | 0.7 | 18.4 | 10.6 |
| 1 1 −3 | 2.1841 | 41.30 | 2 | 83.3 | 10.4 | 33.5 | 34.7 |
| 0 1 −3 | 2.1766 | 41.45 | 2 | 69.0 | 7.1 | 24.0 | 17.8 |
| −2 1 2 | 2.1656 | 41.67 | 2 | 12.5 | 0.2 | 13.0 | 5.1 |
| 1 0 −3 | 2.1628 | 41.73 | 2 | 57.1 | 4.8 | 36.4 | 40.2 |
| 2 −2 0 | 2.1524 | 41.94 | 2 | 83.6 | 10.1 | 30.6 | 28.2 |
| 0 0 3 | 2.0894 | 43.27 | 2 | 22.6 | 0.7 | 14.5 | 5.9 |
| 2 −2 1 | 2.0400 | 44.37 | 2 | 10.1 | 0.1 | 14.7 | 5.9 |
| −2 2 1 | 2.0314 | 44.57 | 2 | 53.3 | 3.6 | 13.5 | 4.9 |
| 1 1 2 | 1.9964 | 45.39 | 2 | 49.4 | 3.0 | 6.3 | 1.0 |
| 0 2 −3 | 1.9622 | 46.23 | 2 | 29.6 | 1.0 | 12.8 | 4.2 |
| 2 0 −3 | 1.9336 | 46.95 | 2 | 19.5 | 0.4 | 9.9 | 2.4 |
| 1 2 −3 | 1.9169 | 47.39 | 2 | 100.4 | 11.1 | 34.9 | 29.6 |
| 0 3 −1 | 1.9101 | 47.57 | 2 | 33.3 | 1.2 | 10.1 | 2.5 |
| −1 2 2 | 1.8996 | 47.85 | 2 | 64.2 | 4.4 | 15.6 | 5.8 |
| 2 1 −3 | 1.8994 | 47.85 | 2 | 18.4 | 0.4 | 15.8 | 6.0 |
| 2 −1 2 | 1.8981 | 47.89 | 2 | 29.0 | 0.9 | 20.6 | 10.2 |
| 1 −1 3 | 1.8848 | 48.25 | 2 | 35.2 | 1.3 | 13.3 | 4.2 |
| −1 1 3 | 1.8746 | 48.52 | 2 | 61.4 | 3.9 | 23.2 | 12.6 |
| 2 2 −1 | 1.8740 | 48.54 | 2 | 81.1 | 6.9 | 16.0 | 6.0 |
| 3 0 −1 | 1.8696 | 48.66 | 2 | 41.9 | 1.8 | 23.6 | 12.9 |
| 1 −3 0 | 1.8478 | 49.27 | 2 | 26.5 | 0.7 | 12.0 | 3.3 |
| 2 2 −2 | 1.8452 | 49.35 | 2 | 52.1 | 2.7 | 11.5 | 3.0 |
| −3 1 1 | 1.8413 | 49.46 | 2 | 4.4 | 0.0 | 13.9 | 4.3 |
| 0 3 0 | 1.8259 | 49.91 | 2 | 34.6 | 1.2 | 21.6 | 10.4 |
| 3 −1 0 | 1.8191 | 50.10 | 2 | 26.1 | 0.7 | 11.6 | 3.0 |
| 3 0 0 | 1.7948 | 50.83 | 2 | 47.7 | 2.1 | 21.2 | 9.7 |
| 3 0 −2 | 1.7884 | 51.03 | 2 | 103.3 | 9.9 | 27.3 | 16.0 |
| 1 0 3 | 1.7864 | 51.09 | 2 | 35.3 | 1.2 | 14.8 | 4.7 |
| 0 1 3 | 1.7854 | 51.12 | 2 | 153.9 | 22.0 | 43.3 | 40.2 |
| 2 −2 2 | 1.7800 | 51.28 | 2 | 32.1 | 1.0 | 16.0 | 5.4 |
| −2 2 2 | 1.7686 | 51.64 | 2 | 17.6 | 0.3 | 19.5 | 8.0 |
| −2 1 3 | 1.7558 | 52.05 | 2 | 58.9 | 3.1 | 4.9 | 0.5 |
| 1 −3 2 | 1.7535 | 52.12 | 2 | 108.0 | 10.3 | 30.7 | 19.6 |
| 2 2 0 | 1.7495 | 52.25 | 2 | 20.4 | 0.4 | 15.9 | 5.2 |
| 1 3 −1 | 1.7315 | 52.83 | 2 | 68.5 | 4.0 | 19.7 | 7.9 |
| −3 1 2 | 1.7185 | 53.26 | 2 | 85.7 | 6.2 | 23.1 | 10.7 |
| 1 3 −2 | 1.7100 | 53.55 | 2 | 43.1 | 1.5 | 17.5 | 6.1 |
| −1 3 1 | 1.6830 | 54.48 | 2 | 49.0 | 1.9 | 11.9 | 2.8 |
| 2 2 −3 | 1.6818 | 54.52 | 2 | 17.5 | 0.2 | 11.3 | 2.5 |
| 1 1 −4 | 1.6805 | 54.56 | 2 | 29.8 | 0.7 | 17.0 | 5.5 |
| 2 −3 0 | 1.6789 | 54.62 | 2 | 96.4 | 7.4 | 36.0 | 25.0 |
| 3 −1 1 | 1.6659 | 55.08 | 2 | 75.6 | 4.5 | 27.4 | 14.3 |
| 2 −3 1 | 1.6618 | 55.23 | 2 | 117.6 | 10.7 | 45.6 | 39.3 |
| −3 2 1 | 1.6429 | 55.92 | 2 | 61.6 | 2.9 | 28.0 | 14.5 |
| 0 1 −4 | 1.6393 | 56.06 | 2 | 129.4 | 12.6 | 45.5 | 38.2 |
| 0 3 −3 | 1.6329 | 56.30 | 2 | 11.1 | 0.1 | 20.6 | 7.8 |
| 1 3 0 | 1.6308 | 56.37 | 2 | 78.8 | 4.6 | 23.9 | 10.5 |
| 0 3 1 | 1.6292 | 56.43 | 2 | 35.8 | 0.9 | 24.7 | 11.2 |
| 3 1 0 | 1.6109 | 57.13 | 2 | 65.4 | 3.1 | 27.7 | 13.7 |
| 3 0 1 | 1.6102 | 57.16 | 2 | 130.6 | 12.2 | 46.2 | 38.2 |
| 3 0 −3 | 1.6010 | 57.52 | 2 | 66.4 | 3.1 | 15.3 | 4.1 |
| 1 2 −4 | 1.5821 | 58.27 | 2 | 80.6 | 4.5 | 22.6 | 8.9 |
| 1 3 −3 | 1.5785 | 58.42 | 2 | 70.6 | 3.4 | 24.1 | 10.1 |
| 2 1 2 | 1.5783 | 58.43 | 2 | 25.6 | 0.4 | 14.8 | 3.8 |
| 3 −2 1 | 1.5779 | 58.44 | 2 | 50.9 | 1.8 | 14.9 | 3.8 |
| 0 2 −4 | 1.5739 | 58.61 | 2 | 58.6 | 2.3 | 18.1 | 5.6 |
| 2 1 −4 | 1.5713 | 58.71 | 2 | 82.5 | 4.6 | 15.0 | 3.9 |
| 0 0 4 | 1.5670 | 58.89 | 2 | 40.9 | 1.1 | 15.4 | 4.1 |
| 1 1 3 | 1.5582 | 59.25 | 2 | 32.0 | 0.7 | 20.2 | 6.9 |
| 2 0 −4 | 1.5571 | 59.30 | 2 | 73.3 | 3.6 | 20.0 | 6.8 |
| 3 1 −3 | 1.5547 | 59.40 | 2 | 50.4 | 1.7 | 12.5 | 2.6 |
| 1 −3 3 | 1.5472 | 59.72 | 2 | 78.2 | 4.0 | 17.4 | 5.1 |
| 2 2 1 | 1.5438 | 59.86 | 2 | 42.8 | 1.2 | 20.1 | 6.8 |
| 2 −3 2 | 1.5424 | 59.92 | 2 | 45.5 | 1.3 | 19.5 | 6.3 |
| −3 2 2 | 1.5228 | 60.78 | 2 | 99.9 | 6.3 | 38.7 | 24.4 |
| −3 1 3 | 1.5193 | 60.93 | 2 | 73.1 | 3.3 | 27.1 | 11.9 |
| 2 −2 3 | 1.5044 | 61.60 | 2 | 58.0 | 2.0 | 6.7 | 0.7 |
| −2 2 3 | 1.4941 | 62.07 | 2 | 99.5 | 5.9 | 42.0 | 27.9 |
| 2 3 −2 | 1.4844 | 62.52 | 2 | 51.2 | 1.5 | 29.3 | 13.4 |
| 1 −1 4 | 1.4758 | 62.93 | 2 | 24.3 | 0.3 | 17.5 | 4.7 |
| 3 2 −2 | 1.4733 | 63.05 | 2 | 47.1 | 1.3 | 20.4 | 6.4 |
| 2 3 −1 | 1.4712 | 63.15 | 2 | 85.4 | 4.2 | 34.9 | 18.8 |
| −1 3 2 | 1.4678 | 63.31 | 2 | 61.3 | 2.2 | 32.1 | 15.8 |
| 2 2 −4 | 1.4676 | 63.32 | 2 | 27.7 | 0.4 | 15.7 | 3.8 |
| 0 2 3 | 1.4664 | 63.38 | 2 | 49.9 | 1.4 | 28.0 | 12.0 |
| 2 0 3 | 1.4639 | 63.50 | 2 | 152.8 | 13.3 | 55.8 | 47.5 |
| 3 2 −1 | 1.4612 | 63.63 | 2 | 60.2 | 2.1 | 8.6 | 1.1 |
| 1 3 1 | 1.4596 | 63.71 | 2 | 94.1 | 5.0 | 21.6 | 7.1 |
| 3 1 1 | 1.4469 | 64.33 | 2 | 87.9 | 4.3 | 31.1 | 14.5 |
| 3 −3 0 | 1.4349 | 64.93 | 2 | 17.4 | 0.2 | 19.8 | 5.8 |
| 1 −4 1 | 1.4345 | 64.95 | 2 | 54.3 | 1.6 | 33.3 | 16.4 |
| −2 1 4 | 1.4337 | 65.00 | 2 | 65.3 | 2.3 | 22.4 | 7.4 |
| 0 4 −1 | 1.4282 | 65.28 | 2 | 119.8 | 7.7 | 48.9 | 35.1 |
| 3 −2 2 | 1.4234 | 65.53 | 2 | 104.5 | 5.8 | 19.1 | 5.3 |
| 2 3 −3 | 1.4191 | 65.75 | 2 | 89.2 | 4.2 | 37.7 | 20.7 |
| 0 4 −2 | 1.4168 | 65.87 | 2 | 22.5 | 0.3 | 17.5 | 4.4 |
| 0 3 −4 | 1.4115 | 66.15 | 2 | 79.2 | 3.3 | 30.9 | 13.8 |
| 3 2 −3 | 1.4087 | 66.30 | 2 | 105.9 | 5.8 | 52.2 | 39.1 |
| 0 3 2 | 1.4080 | 66.33 | 2 | 88.1 | 4.0 | 21.2 | 6.4 |
| −4 1 1 | 1.4059 | 66.45 | 2 | 70.3 | 2.5 | 19.1 | 5.2 |
| 1 0 4 | 1.4029 | 66.61 | 2 | 27.7 | 0.4 | 16.4 | 3.8 |
| 3 −3 1 | 1.4009 | 66.72 | 2 | 41.8 | 0.9 | 21.7 | 6.7 |
| 1 −4 2 | 1.3997 | 66.78 | 2 | 38.2 | 0.7 | 22.9 | 7.4 |
| 4 0 −1 | 1.3990 | 66.82 | 2 | 64.9 | 2.1 | 38.4 | 20.9 |
| 1 3 −4 | 1.3981 | 66.87 | 2 | 51.7 | 1.4 | 28.5 | 11.5 |
| 3 0 2 | 1.3978 | 66.88 | 2 | 17.0 | 0.1 | 25.7 | 9.4 |
| −3 3 1 | 1.3967 | 66.94 | 2 | 75.7 | 2.9 | 17.2 | 4.2 |
| 4 0 −2 | 1.3855 | 67.55 | 2 | 86.1 | 3.7 | 39.0 | 21.3 |
| 2 3 0 | 1.3853 | 67.57 | 2 | 29.6 | 0.4 | 17.9 | 4.5 |
| 3 1 −4 | 1.3802 | 67.85 | 2 | 70.2 | 2.4 | 8.8 | 1.1 |
| 3 2 0 | 1.3776 | 67.99 | 2 | 58.1 | 1.7 | 13.2 | 2.4 |
| 2 −3 3 | 1.3743 | 68.18 | 2 | 24.0 | 0.3 | 12.6 | 2.2 |
| 4 −1 0 | 1.3739 | 68.20 | 2 | 78.7 | 3.0 | 22.5 | 7.0 |
| −4 1 2 | 1.3697 | 68.44 | 2 | 36.7 | 0.7 | 27.6 | 10.4 |
| 0 4 0 | 1.3694 | 68.46 | 2 | 22.6 | 0.2 | 13.1 | 2.3 |
| −3 2 3 | 1.3571 | 69.16 | 2 | 40.0 | 0.8 | 21.2 | 6.1 |
| 2 −4 1 | 1.3477 | 69.72 | 2 | 52.6 | 1.3 | 28.4 | 10.8 |
| 4 0 0 | 1.3461 | 69.81 | 2 | 19.6 | 0.2 | 16.8 | 3.8 |

## Limits

As a test, six supercells were drawn from the harmonic phonons' own distribution of displacements, with zero-point motion. This is the rms force that the harmonic constants miss in them, as a share of the whole, at the first of 100, 300 and 600 K where it passes 40%. The test's supercell is smaller than the phonons', and has harmonic constants of its own. A large share need not shift an element's mean frequency much.

| T (K) | All atoms of S1 | O | Zn | As | Ag |
| --- | --- | --- | --- | --- | --- |
| 300 | 24% | 24% | 34% | 20% | 44% |

Texture, absorption, anomalous scattering and diffuse scattering are left out. Each ordering is periodic, so lines that come only from its order would be weaker, broader or absent in a disordered sample. For Ag in S1 44% of the rms force isn't harmonic at 300 K, so that element's motion is rough from there. No separate long-range electric term is added to the phonons, so the splitting of longitudinal from transverse optical modes is missing at Γ and rough near it.
